# Fermi surface and conduction: Na3Li3In3Ga3Cu4C4, polymorph S1

The bands are VASP's, in r²SCAN, with a Hubbard U where the polymorph has one.

The nominal charges in Na3Li3In3Ga3Cu4C4 are Na +1, Li +1, In +1, Ga +1, Cu +1 and C -4.

## Fermi surface and conduction of Na3Li3In3Ga3Cu4C4 (S1)

The values are those of state S1, which stands for the polymorph.

The cell, in Å, is the one relaxed in r²SCAN+rVV10, with 60 atoms. Tensors are in its Cartesian frame.

```
    6.3019    -0.0209     0.0099
   -1.8530     9.1063    -0.0105
   -2.1891    -1.1222    17.4803
```

The density was found in r²SCAN without spin polarisation or U, in VASP, with plane waves to 500 eV on a 5×4×2 mesh. The levels were then calculated on a 12×8×4 mesh, at 196 distinct points, and BoltzTraP2's Fourier series carried them to an 81×55×27 one. All that took 12672 s on 60 CPUs (Intel Xeon). These are the levels of the 8 bands that come nearest to the Fermi level, in eV from VASP's value of it, at the 120 points where one is nearest.

| k | Band 249 | Band 250 | Band 251 | Band 252 | Band 253 | Band 254 | Band 255 | Band 256 |
| --- | --- | --- | --- | --- | --- | --- | --- | --- |
| (0.417, 0.375, 0) | −0.418 | −0.162 | −0.002 | 0.390 | 0.595 | 0.664 | 0.879 | 0.932 |
| (0.5, 0.375, 0) | −0.444 | −0.002 | 0.189 | 0.439 | 0.510 | 0.695 | 0.943 | 0.988 |
| (0.5, 0.25, 0) | −0.435 | −0.080 | −0.004 | 0.412 | 0.460 | 0.542 | 0.726 | 0.881 |
| (0.5, −0.25, 0.25) | −0.438 | −0.082 | −0.005 | 0.411 | 0.460 | 0.541 | 0.726 | 0.879 |
| (−0.083, −0.375, 0.25) | −0.881 | −0.568 | −0.374 | −0.244 | 0.006 | 0.230 | 0.486 | 0.833 |
| (0.083, 0.375, 0.5) | −0.881 | −0.568 | −0.374 | −0.243 | 0.006 | 0.231 | 0.486 | 0.833 |
| (−0.417, −0.375, 0.25) | −0.422 | −0.164 | −0.007 | 0.389 | 0.594 | 0.660 | 0.869 | 0.931 |
| (0.5, 0.25, 0.25) | −0.435 | −0.081 | −0.008 | 0.414 | 0.460 | 0.545 | 0.726 | 0.879 |
| (0.5, 0.375, 0.25) | −0.445 | −0.008 | 0.183 | 0.435 | 0.513 | 0.695 | 0.942 | 0.985 |
| (0.417, 0.125, 0) | −0.502 | −0.251 | 0.009 | 0.175 | 0.320 | 0.528 | 0.721 | 1.054 |
| (0.417, 0.125, 0.25) | −0.500 | −0.252 | 0.009 | 0.174 | 0.320 | 0.534 | 0.722 | 1.060 |
| (0.5, −0.375, 0.25) | −0.446 | −0.009 | 0.184 | 0.435 | 0.506 | 0.694 | 0.939 | 0.988 |
| (0.5, 0.25, 0.5) | −0.438 | −0.083 | −0.009 | 0.413 | 0.459 | 0.543 | 0.726 | 0.877 |
| (0.083, 0.375, 0) | −0.884 | −0.568 | −0.374 | −0.250 | 0.010 | 0.230 | 0.478 | 0.833 |
| (0.083, 0.375, 0.25) | −0.883 | −0.567 | −0.374 | −0.249 | 0.010 | 0.231 | 0.478 | 0.833 |
| (−0.417, −0.125, 0.25) | −0.501 | −0.252 | 0.010 | 0.174 | 0.322 | 0.528 | 0.720 | 1.046 |
| (0.417, 0.125, 0.5) | −0.500 | −0.252 | 0.010 | 0.172 | 0.322 | 0.534 | 0.721 | 1.052 |
| (0.417, 0.375, 0.25) | −0.419 | −0.163 | −0.011 | 0.389 | 0.595 | 0.667 | 0.883 | 0.933 |
| (0.5, 0.125, 0.25) | −0.268 | −0.184 | 0.013 | 0.228 | 0.391 | 0.611 | 0.698 | 0.863 |
| (0.5, 0.125, 0.5) | −0.269 | −0.184 | 0.013 | 0.228 | 0.392 | 0.613 | 0.698 | 0.862 |
| (0.5, 0.125, 0) | −0.269 | −0.185 | 0.014 | 0.230 | 0.389 | 0.609 | 0.698 | 0.866 |
| (0.5, −0.125, 0.25) | −0.270 | −0.185 | 0.014 | 0.230 | 0.390 | 0.611 | 0.699 | 0.864 |
| (0.167, 0, 0.5) | −0.700 | −0.654 | −0.458 | −0.410 | −0.214 | −0.016 | 0.239 | 0.340 |
| (−0.25, 0.125, 0.5) | −0.682 | −0.521 | −0.490 | −0.178 | −0.016 | 0.083 | 0.301 | 0.508 |
| (0.417, 0.375, 0.5) | −0.423 | −0.165 | −0.016 | 0.388 | 0.594 | 0.664 | 0.874 | 0.931 |
| (0.5, 0.375, 0.5) | −0.448 | −0.016 | 0.178 | 0.430 | 0.509 | 0.694 | 0.939 | 0.985 |
| (−0.25, 0.125, 0.25) | −0.680 | −0.519 | −0.490 | −0.178 | −0.017 | 0.088 | 0.301 | 0.506 |
| (0.333, −0.375, 0.25) | −0.575 | −0.327 | −0.145 | 0.017 | 0.190 | 0.497 | 0.763 | 0.831 |
| (0.167, 0, 0.25) | −0.698 | −0.652 | −0.458 | −0.409 | −0.215 | −0.018 | 0.241 | 0.341 |
| (−0.167, 0, 0.25) | −0.698 | −0.654 | −0.456 | −0.409 | −0.217 | −0.019 | 0.244 | 0.340 |
| (−0.333, 0.25, 0.25) | −0.587 | −0.315 | −0.094 | −0.020 | 0.127 | 0.266 | 0.439 | 0.827 |
| (0.167, 0, 0) | −0.697 | −0.652 | −0.456 | −0.408 | −0.217 | −0.021 | 0.246 | 0.342 |
| (−0.25, 0.125, 0) | −0.681 | −0.518 | −0.490 | −0.187 | −0.021 | 0.089 | 0.302 | 0.505 |
| (0.25, −0.125, 0.25) | −0.682 | −0.520 | −0.491 | −0.187 | −0.021 | 0.085 | 0.303 | 0.507 |
| (−0.333, 0.375, 0) | −0.576 | −0.327 | −0.146 | 0.022 | 0.197 | 0.498 | 0.763 | 0.829 |
| (−0.333, 0.25, 0.5) | −0.589 | −0.315 | −0.092 | −0.022 | 0.126 | 0.261 | 0.438 | 0.828 |
| (−0.333, 0.375, 0.5) | −0.576 | −0.327 | −0.149 | 0.023 | 0.188 | 0.496 | 0.768 | 0.834 |
| (−0.333, 0.25, 0) | −0.585 | −0.319 | −0.094 | −0.024 | 0.128 | 0.260 | 0.437 | 0.821 |
| (0.333, −0.25, 0.25) | −0.586 | −0.318 | −0.092 | −0.025 | 0.126 | 0.255 | 0.436 | 0.822 |
| (−0.25, 0, 0.25) | −0.744 | −0.566 | −0.339 | −0.257 | 0.027 | 0.091 | 0.465 | 0.576 |
| (0.25, 0, 0.5) | −0.746 | −0.566 | −0.338 | −0.254 | 0.027 | 0.094 | 0.464 | 0.573 |
| (0.25, 0, 0) | −0.744 | −0.565 | −0.343 | −0.257 | 0.028 | 0.091 | 0.468 | 0.572 |
| (0.25, 0, 0.25) | −0.746 | −0.564 | −0.342 | −0.254 | 0.028 | 0.094 | 0.466 | 0.570 |
| (−0.333, 0.375, 0.25) | −0.577 | −0.327 | −0.150 | 0.028 | 0.196 | 0.497 | 0.768 | 0.832 |
| (−0.167, 0.25, 0.25) | −0.941 | −0.822 | −0.528 | −0.329 | −0.033 | 0.045 | 0.255 | 0.550 |
| (0.333, 0.375, 0) | −0.463 | −0.280 | −0.134 | −0.035 | 0.249 | 0.635 | 0.811 | 1.056 |
| (−0.333, −0.375, 0.25) | −0.463 | −0.282 | −0.135 | −0.035 | 0.248 | 0.640 | 0.803 | 1.047 |
| (0.167, 0.125, 0) | −0.798 | −0.582 | −0.531 | −0.315 | 0.037 | 0.213 | 0.389 | 0.729 |
| (0.333, 0.375, 0.25) | −0.465 | −0.280 | −0.135 | −0.037 | 0.249 | 0.634 | 0.823 | 1.066 |
| (−0.167, 0.25, 0.5) | −0.942 | −0.823 | −0.529 | −0.327 | −0.037 | 0.047 | 0.248 | 0.546 |
| (0.333, 0.375, 0.5) | −0.465 | −0.282 | −0.135 | −0.037 | 0.248 | 0.637 | 0.816 | 1.057 |
| (0.167, 0.125, 0.25) | −0.797 | −0.581 | −0.531 | −0.310 | 0.038 | 0.217 | 0.382 | 0.729 |
| (−0.167, −0.125, 0.25) | −0.800 | −0.582 | −0.532 | −0.314 | 0.038 | 0.208 | 0.388 | 0.730 |
| (−0.167, 0.25, 0) | −0.940 | −0.821 | −0.531 | −0.331 | −0.039 | 0.044 | 0.252 | 0.551 |
| (0.167, 0.125, 0.5) | −0.800 | −0.581 | −0.532 | −0.309 | 0.040 | 0.212 | 0.381 | 0.730 |
| (0.333, 0.5, 0.25) | −0.732 | −0.190 | −0.180 | 0.043 | 0.358 | 0.504 | 0.754 | 0.935 |
| (0.167, −0.25, 0.25) | −0.941 | −0.821 | −0.531 | −0.330 | −0.043 | 0.046 | 0.245 | 0.547 |
| (−0.167, 0.125, 0.25) | −0.824 | −0.744 | −0.491 | −0.314 | −0.144 | 0.044 | 0.167 | 0.244 |
| (0, 0.25, 0.25) | −0.830 | −0.702 | −0.533 | −0.254 | −0.212 | 0.044 | 0.244 | 0.389 |
| (−0.167, 0.125, 0.5) | −0.823 | −0.744 | −0.491 | −0.316 | −0.151 | 0.044 | 0.166 | 0.245 |
| (0.333, 0.5, 0.5) | −0.733 | −0.194 | −0.183 | 0.044 | 0.356 | 0.502 | 0.759 | 0.927 |
| (−0.167, 0.125, 0) | −0.824 | −0.745 | −0.491 | −0.316 | −0.146 | 0.045 | 0.166 | 0.243 |
| (0, 0.25, 0) | −0.830 | −0.702 | −0.533 | −0.255 | −0.211 | 0.045 | 0.242 | 0.387 |
| (0.25, 0.5, 0) | −0.769 | −0.640 | −0.418 | −0.143 | 0.045 | 0.332 | 0.597 | 0.973 |
| (0.333, 0.5, 0) | −0.731 | −0.190 | −0.180 | 0.045 | 0.364 | 0.505 | 0.743 | 0.938 |
| (0.25, 0.5, 0.25) | −0.769 | −0.641 | −0.420 | −0.141 | 0.045 | 0.325 | 0.599 | 0.965 |
| (−0.25, 0.5, 0.25) | −0.769 | −0.640 | −0.420 | −0.141 | 0.045 | 0.334 | 0.601 | 0.965 |
| (−0.25, −0.375, 0.25) | −0.730 | −0.638 | −0.497 | −0.045 | 0.358 | 0.487 | 0.736 | 0.872 |
| (0.167, −0.125, 0.25) | −0.823 | −0.744 | −0.492 | −0.317 | −0.153 | 0.045 | 0.166 | 0.244 |
| (0.25, 0.5, 0.5) | −0.770 | −0.641 | −0.421 | −0.139 | 0.045 | 0.327 | 0.602 | 0.958 |
| (0.25, 0.375, 0) | −0.733 | −0.639 | −0.497 | −0.046 | 0.360 | 0.488 | 0.737 | 0.871 |
| (0.25, 0.375, 0.25) | −0.735 | −0.639 | −0.498 | −0.046 | 0.357 | 0.482 | 0.745 | 0.880 |
| (0.25, 0.375, 0.5) | −0.731 | −0.638 | −0.497 | −0.046 | 0.355 | 0.481 | 0.744 | 0.881 |
| (−0.333, 0.5, 0.25) | −0.733 | −0.193 | −0.182 | 0.047 | 0.363 | 0.503 | 0.747 | 0.931 |
| (0.083, 0.5, 0) | −0.832 | −0.662 | −0.439 | −0.280 | −0.050 | 0.133 | 0.435 | 0.824 |
| (−0.083, 0.5, 0.25) | −0.832 | −0.662 | −0.435 | −0.280 | −0.051 | 0.134 | 0.440 | 0.827 |
| (0, −0.25, 0.25) | −0.829 | −0.702 | −0.536 | −0.256 | −0.211 | 0.051 | 0.237 | 0.389 |
| (0, 0.25, 0.5) | −0.829 | −0.702 | −0.537 | −0.255 | −0.212 | 0.051 | 0.239 | 0.391 |
| (0.083, 0.125, 0) | −0.852 | −0.668 | −0.565 | −0.414 | −0.135 | 0.053 | 0.188 | 0.364 |
| (0.083, 0.125, 0.25) | −0.848 | −0.665 | −0.566 | −0.418 | −0.132 | 0.053 | 0.185 | 0.371 |
| (0.083, 0.5, 0.25) | −0.834 | −0.660 | −0.439 | −0.281 | −0.053 | 0.135 | 0.437 | 0.825 |
| (0.083, 0.5, 0.5) | −0.834 | −0.660 | −0.435 | −0.281 | −0.054 | 0.136 | 0.442 | 0.828 |
| (−0.25, 0.25, 0) | −0.626 | −0.519 | −0.240 | −0.177 | −0.056 | 0.188 | 0.380 | 0.518 |
| (−0.083, −0.125, 0.25) | −0.853 | −0.671 | −0.567 | −0.417 | −0.135 | 0.056 | 0.184 | 0.365 |
| (0.083, 0.125, 0.5) | −0.849 | −0.668 | −0.567 | −0.421 | −0.133 | 0.056 | 0.181 | 0.372 |
| (−0.25, 0.25, 0.25) | −0.626 | −0.517 | −0.232 | −0.176 | −0.058 | 0.194 | 0.379 | 0.522 |
| (0.25, −0.25, 0.25) | −0.627 | −0.518 | −0.240 | −0.177 | −0.058 | 0.179 | 0.380 | 0.519 |
| (−0.083, 0.375, 0.25) | −0.903 | −0.714 | −0.588 | −0.402 | −0.059 | 0.180 | 0.384 | 0.594 |
| (−0.25, 0.25, 0.5) | −0.627 | −0.516 | −0.231 | −0.177 | −0.060 | 0.185 | 0.379 | 0.524 |
| (−0.083, 0.375, 0) | −0.901 | −0.712 | −0.590 | −0.402 | −0.061 | 0.180 | 0.381 | 0.594 |
| (−0.083, 0.375, 0.5) | −0.903 | −0.712 | −0.589 | −0.402 | −0.062 | 0.182 | 0.380 | 0.596 |
| (0.417, 0.25, 0.25) | −0.391 | −0.141 | −0.094 | 0.063 | 0.510 | 0.598 | 0.828 | 1.053 |
| (0.083, 0.25, 0.5) | −0.860 | −0.660 | −0.271 | −0.140 | −0.063 | 0.089 | 0.389 | 0.667 |
| (0.417, 0.25, 0.5) | −0.391 | −0.141 | −0.094 | 0.063 | 0.510 | 0.599 | 0.819 | 1.046 |
| (0.417, 0.25, 0) | −0.390 | −0.142 | −0.092 | 0.064 | 0.508 | 0.591 | 0.827 | 1.045 |
| (−0.083, 0.25, 0.25) | −0.806 | −0.752 | −0.641 | −0.516 | −0.105 | −0.064 | 0.262 | 0.484 |
| (0.083, −0.375, 0.25) | −0.900 | −0.711 | −0.592 | −0.403 | −0.064 | 0.182 | 0.376 | 0.596 |
| (−0.417, −0.25, 0.25) | −0.390 | −0.142 | −0.092 | 0.064 | 0.508 | 0.593 | 0.818 | 1.039 |
| (−0.083, −0.25, 0.25) | −0.863 | −0.658 | −0.272 | −0.142 | −0.064 | 0.088 | 0.392 | 0.669 |
| (0.083, 0.25, 0) | −0.863 | −0.659 | −0.272 | −0.143 | −0.066 | 0.088 | 0.394 | 0.664 |
| (0.083, 0.25, 0.25) | −0.861 | −0.660 | −0.272 | −0.140 | −0.066 | 0.090 | 0.390 | 0.662 |
| (−0.083, 0.25, 0.5) | −0.805 | −0.750 | −0.642 | −0.515 | −0.106 | −0.066 | 0.260 | 0.482 |
| (−0.417, 0.25, 0) | −0.390 | −0.124 | −0.067 | 0.104 | 0.335 | 0.374 | 0.683 | 0.911 |
| (−0.083, 0.25, 0) | −0.804 | −0.752 | −0.644 | −0.515 | −0.105 | −0.068 | 0.261 | 0.480 |
| (0.417, −0.25, 0.25) | −0.390 | −0.124 | −0.069 | 0.104 | 0.335 | 0.374 | 0.680 | 0.912 |
| (0.083, −0.25, 0.25) | −0.803 | −0.750 | −0.645 | −0.515 | −0.106 | −0.070 | 0.259 | 0.477 |
| (−0.417, 0.25, 0.25) | −0.390 | −0.124 | −0.071 | 0.103 | 0.339 | 0.378 | 0.683 | 0.913 |
| (0.5, 0, 0) | −0.361 | −0.127 | 0.073 | 0.247 | 0.382 | 0.594 | 0.718 | 0.975 |
| (0, 0.375, 0) | −0.859 | −0.683 | −0.443 | −0.205 | −0.165 | 0.073 | 0.467 | 0.736 |
| (−0.417, 0.25, 0.5) | −0.390 | −0.124 | −0.073 | 0.104 | 0.339 | 0.378 | 0.680 | 0.916 |
| (0, 0, 0.25) | −0.969 | −0.840 | −0.657 | −0.608 | −0.413 | −0.292 | 0.074 | 0.631 |
| (0, 0, 0.5) | −0.968 | −0.841 | −0.655 | −0.615 | −0.415 | −0.291 | 0.074 | 0.631 |
| (0, 0, 0) | −0.970 | −0.839 | −0.659 | −0.602 | −0.411 | −0.293 | 0.075 | 0.632 |
| (−0.167, 0.375, 0) | −0.863 | −0.726 | −0.579 | −0.507 | −0.075 | 0.159 | 0.458 | 0.743 |
| (0.5, 0, 0.25) | −0.361 | −0.127 | 0.075 | 0.247 | 0.382 | 0.594 | 0.717 | 0.973 |
| (0, 0.375, 0.25) | −0.861 | −0.686 | −0.443 | −0.203 | −0.162 | 0.075 | 0.465 | 0.738 |
| (−0.167, 0.375, 0.25) | −0.865 | −0.727 | −0.576 | −0.506 | −0.075 | 0.165 | 0.462 | 0.738 |
| (0.167, −0.375, 0.25) | −0.863 | −0.728 | −0.578 | −0.505 | −0.075 | 0.153 | 0.454 | 0.742 |
| (−0.167, 0.375, 0.5) | −0.865 | −0.728 | −0.575 | −0.505 | −0.075 | 0.159 | 0.459 | 0.738 |
| (0.5, 0, 0.5) | −0.360 | −0.128 | 0.077 | 0.246 | 0.383 | 0.593 | 0.716 | 0.972 |

For the density VASP printed:

```
       N       E                     dE             d eps       ncg     rms          rms(c)
DAV:   1    -0.629506945226E+03   -0.62951E+03   -0.13159E+01 24195   0.394E+01    0.947E+00
DAV:   2    -0.628695229425E+03    0.81172E+00   -0.15475E+01 24705   0.522E+01    0.931E+00
DAV:   3    -0.627617136109E+03    0.10781E+01   -0.51925E+00 24915   0.240E+01    0.303E+00
DAV:   4    -0.627617473143E+03   -0.33703E-03   -0.97677E-01 25590   0.741E+00    0.254E+00
DAV:   5    -0.627621994818E+03   -0.45217E-02   -0.29820E-01 27075   0.373E+00    0.189E+00
DAV:   6    -0.627611713009E+03    0.10282E-01   -0.82584E-02 26520   0.322E+00    0.112E+00
DAV:   7    -0.627609804130E+03    0.19089E-02   -0.68333E-02 28200   0.310E+00    0.485E-01
DAV:   8    -0.627609097693E+03    0.70644E-03   -0.22319E-02 27540   0.185E+00    0.338E-01
DAV:   9    -0.627608684229E+03    0.41346E-03   -0.74697E-03 25425   0.791E-01    0.214E-01
DAV:  10    -0.627608618276E+03    0.65953E-04   -0.31009E-03 25050   0.367E-01    0.147E-01
DAV:  11    -0.627608589484E+03    0.28792E-04   -0.89912E-04 18195   0.268E-01    0.541E-02
DAV:  12    -0.627608556801E+03    0.32683E-04   -0.16821E-04 11220   0.204E-01    0.279E-02
DAV:  13    -0.627608537498E+03    0.19303E-04   -0.98737E-05 10410   0.180E-01    0.125E-02
DAV:  14    -0.627608527342E+03    0.10156E-04   -0.73597E-05 10230   0.114E-01
   1 F= -.62760853E+03 E0= -.62758779E+03  d E =-.414719E-01
```

### The Fermi surface

Counting the electrons on the fine mesh at 300 K puts the Fermi level −12 meV from VASP's. The sheets are:

| Band | Share of the zone filled | States per eV and cell | Speed (10⁶ m/s) | Width (eV) |
| --- | --- | --- | --- | --- |
| 250 | 0.989 | 0.585 | 0.24 | 0.84 |
| 251 | 0.858 | 1.93 | 0.39 | 0.99 |
| 252 | 0.698 | 1.71 | 0.44 | 1.05 |
| 253 | 0.341 | 2.76 | 0.32 | 1.01 |
| 254 | 0.113 | 1.63 | 0.34 | 1.18 |

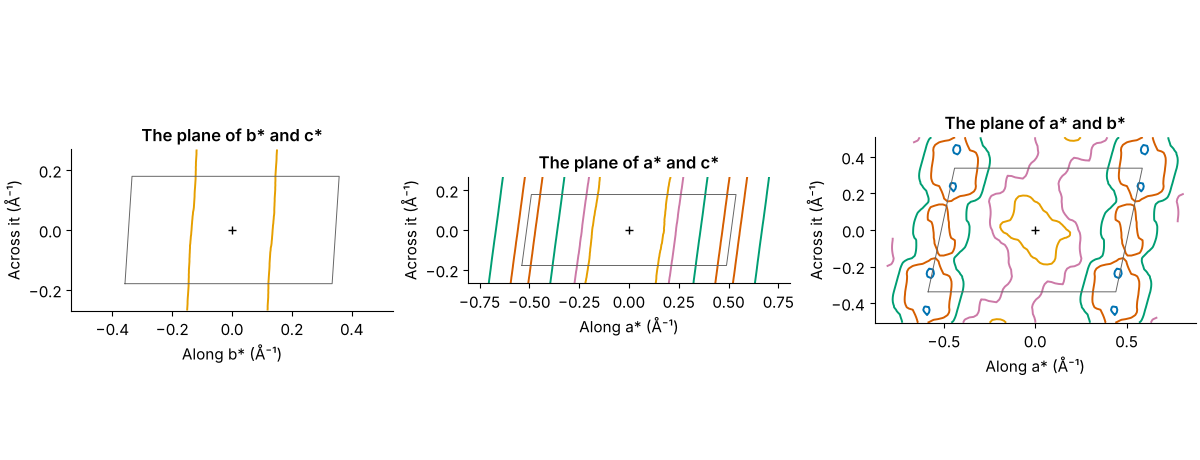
The Fermi surface of Na3Li3In3Ga3Cu4C4 (S1), cut by three planes through Γ, which the cross marks. The grey outline is one cell of the reciprocal lattice, whose a*, b* and c* lie along the Cartesian directions (0.97, 0.20, 0.13), (0.00, 1.00, 0.06) and (0.00, 0.00, 1.00). Colours tell the bands apart.

### Conduction

With one time τ between collisions, σ/τ = e² ∑ vv (−∂f/∂E) over a unit volume. At 300 K, in 10¹⁹ S/(m s), it is:

```
   12.472     1.801     0.019
    1.801     5.789    -0.001
    0.019    -0.001     0.007
```

Each principal value gives a plasma energy ħ√(σ/τε₀). With one free path λ instead, σ/λ is the same sum with each term over its speed. In 10¹⁴ S/m² it is:

```
    3.006     0.311     0.005
    0.311     1.567    -0.001
    0.005    -0.001     0.003
```

5 bands cross the Fermi level, with 0.14 states per eV and atom and a root mean square speed of 0.36×10⁶ m/s. The unscreened plasma energies along the principal axes are 0.057, 1.6 and 2.5 eV. The product of the resistivity and the free path is 66×10⁻¹⁶ Ω m², the inverse of the mean σ/λ, which is for grains side by side.

| T (K) | Fermi level (meV) | States per eV and atom | σ/τ (S/(m s)) | σ/τ on the coarser mesh | S (μV/K) | S on the coarser mesh |
| --- | --- | --- | --- | --- | --- | --- |
| 300 | −12 | 0.145 | 6.09×10¹⁹ | 5.19×10¹⁹ | −3.1 | −0.5 |
| 600 | −7 | 0.150 | 6.24×10¹⁹ | 5.23×10¹⁹ | −6.5 | −0.5 |
| 900 | −4 | 0.152 | 6.46×10¹⁹ | 5.26×10¹⁹ | −8.8 | −2.4 |

### Limits

The crystal conducts over twenty times worse along (0.00, 0.00, 1.00) than across it, so band transport hardly applies that way. A mesh twice as coarse, on the same density, changes the mean σ/τ by 15%, and a Fourier series smooths the places where bands cross. Spin–orbit coupling is left out. The time between collisions wasn't calculated, since that needs the coupling to phonons, so no resistivity is predicted. One time for all carriers often gives a metal's Seebeck coefficient the wrong sign.
